# Thermoelectric transport: NiH2BrN, polymorph S53

The bands are VASP's, in r²SCAN, with a Hubbard U where the polymorph has one.

The nominal charges in NiH2BrN are Ni +2, H +1, Br -1 and N -3.

## Thermoelectric transport in NiH2BrN (S53)

The values are those of state S53, which stands for the polymorph. The bands, and any rates of scattering, are those of the calculation of the carriers.

### From the bands alone

The Seebeck coefficient S is the mean entropy that a carrier takes with it, over its charge. It depends on how the time between collisions changes with energy, and not on its size, so with few carriers, all of one kind, the bands nearly settle it. Rigid bands are filled to each doping. Two simple models show how much it hangs on the scattering: one time for all carriers, and a rate in proportion to the density of states, as sound waves give. σ/τ is the conductivity for each second of that one time. A mean S is tr(σS)/tr σ, in which each direction counts by its conductivity, so off-diagonal terms can put it outside the three entries shown. The second model's rate can turn the sign of S, which is that model's doing and no prediction. Where heat excites about as many carriers as the doping gives, electrons and holes cancel in S, which then hangs on the gap and on the ratio of their times.

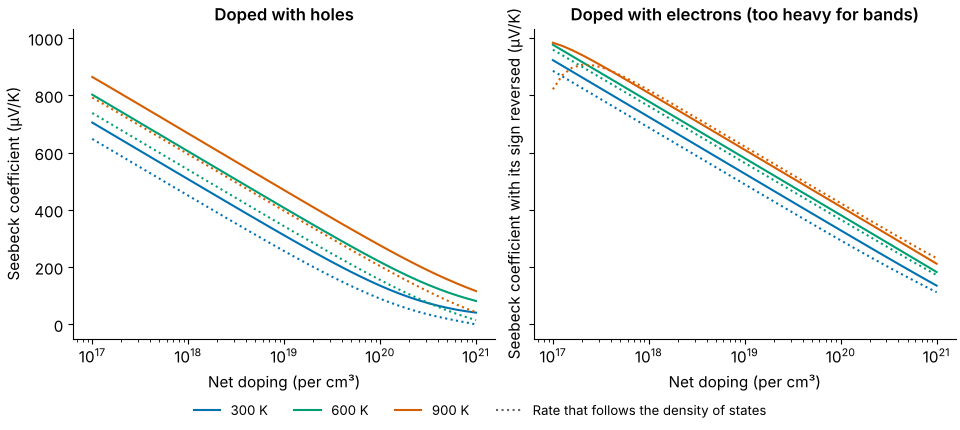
The Seebeck coefficient of NiH2BrN (S53) from its bands alone, for grains side by side. Solid lines give every carrier the same time between collisions, and dotted ones a rate of scattering in proportion to the density of states. Where the carriers are too heavy for bands, the values are only formal.

With holes, BoltzTraP2's sums give the following, with S in μV/K:

| T (K) | Net doping per cm³ | Fermi level into the band (eV) | S xx | S yy | S zz | Mean S | Mean S in the second model | σ/τ (S/(m s)) |
| --- | --- | --- | --- | --- | --- | --- | --- | --- |
| 300 | 10¹⁷ | −0.147 | +705 | +705 | +706 | +705 | +648 | 2.40×10¹⁵ |
| 300 | 3×10¹⁷ | −0.119 | +610 | +610 | +612 | +610 | +553 | 7.21×10¹⁵ |
| 300 | 10¹⁸ | −0.088 | +506 | +506 | +508 | +507 | +450 | 2.40×10¹⁶ |
| 300 | 3×10¹⁸ | −0.059 | +412 | +412 | +414 | +413 | +356 | 7.19×10¹⁶ |
| 300 | 10¹⁹ | −0.025 | +311 | +311 | +313 | +311 | +256 | 2.39×10¹⁷ |
| 300 | 3×10¹⁹ | +0.009 | +222 | +222 | +224 | +222 | +170 | 7.07×10¹⁷ |
| 300 | 10²⁰ | +0.058 | +135 | +135 | +137 | +135 | +90 | 2.26×10¹⁸ |
| 300 | 3×10²⁰ | +0.129 | +76 | +76 | +79 | +77 | +37 | 6.16×10¹⁸ |
| 300 | 10²¹ | +0.257 | +40 | +40 | +44 | +41 | 0 | 1.62×10¹⁹ |
| 600 | 10¹⁷ | −0.354 | +801 | +801 | +806 | +803 | +738 | 2.11×10¹⁵ |
| 600 | 3×10¹⁷ | −0.297 | +707 | +707 | +712 | +708 | +644 | 6.33×10¹⁵ |
| 600 | 10¹⁸ | −0.235 | +603 | +603 | +608 | +604 | +540 | 2.11×10¹⁶ |
| 600 | 3×10¹⁸ | −0.178 | +509 | +509 | +514 | +510 | +446 | 6.32×10¹⁶ |
| 600 | 10¹⁹ | −0.114 | +406 | +406 | +411 | +407 | +343 | 2.10×10¹⁷ |
| 600 | 3×10¹⁹ | −0.054 | +313 | +313 | +318 | +315 | +251 | 6.24×10¹⁷ |
| 600 | 10²⁰ | +0.019 | +217 | +217 | +222 | +218 | +155 | 2.02×10¹⁸ |
| 600 | 3×10²⁰ | +0.104 | +140 | +140 | +147 | +142 | +79 | 5.59×10¹⁸ |
| 600 | 10²¹ | +0.236 | +79 | +79 | +89 | +82 | +15 | 1.49×10¹⁹ |
| 900 | 10¹⁷ | −0.590 | +862 | +862 | +871 | +864 | +793 | 1.79×10¹⁵ |
| 900 | 3×10¹⁷ | −0.505 | +768 | +768 | +777 | +770 | +698 | 5.37×10¹⁵ |
| 900 | 10¹⁸ | −0.411 | +664 | +664 | +673 | +667 | +594 | 1.79×10¹⁶ |
| 900 | 3×10¹⁸ | −0.326 | +570 | +570 | +579 | +572 | +500 | 5.36×10¹⁶ |
| 900 | 10¹⁹ | −0.232 | +467 | +467 | +476 | +469 | +397 | 1.78×10¹⁷ |
| 900 | 3×10¹⁹ | −0.144 | +373 | +373 | +382 | +376 | +303 | 5.31×10¹⁷ |
| 900 | 10²⁰ | −0.044 | +274 | +274 | +283 | +276 | +204 | 1.72×10¹⁸ |
| 900 | 3×10²⁰ | +0.061 | +190 | +190 | +199 | +192 | +119 | 4.83×10¹⁸ |
| 900 | 10²¹ | +0.204 | +113 | +113 | +124 | +116 | +43 | 1.33×10¹⁹ |

With four different tenths of the k-points left out of the fit, the mean S at 300 K and 10¹⁹ holes per cm³ is +311.2, +311.2, +311.2 and +311.2.

With electrons, which are too heavy for band transport, so that these are formal values, BoltzTraP2's sums give the following, with S in μV/K:

| T (K) | Net doping per cm³ | Fermi level into the band (eV) | S xx | S yy | S zz | Mean S | Mean S in the second model | σ/τ (S/(m s)) |
| --- | --- | --- | --- | --- | --- | --- | --- | --- |
| 300 | 10¹⁷ | −0.221 | −930 | −930 | −902 | −923 | −886 | 6.60×10¹⁴ |
| 300 | 3×10¹⁷ | −0.192 | −836 | −836 | −807 | −828 | −791 | 1.98×10¹⁵ |
| 300 | 10¹⁸ | −0.161 | −732 | −732 | −704 | −725 | −687 | 6.60×10¹⁵ |
| 300 | 3×10¹⁸ | −0.133 | −637 | −637 | −609 | −630 | −593 | 1.98×10¹⁶ |
| 300 | 10¹⁹ | −0.102 | −534 | −534 | −505 | −526 | −489 | 6.59×10¹⁶ |
| 300 | 3×10¹⁹ | −0.073 | −439 | −439 | −411 | −432 | −395 | 1.97×10¹⁷ |
| 300 | 10²⁰ | −0.041 | −336 | −336 | −307 | −329 | −294 | 6.52×10¹⁷ |
| 300 | 3×10²⁰ | −0.009 | −243 | −243 | −212 | −235 | −204 | 1.91×10¹⁸ |
| 300 | 10²¹ | +0.034 | −144 | −144 | −108 | −135 | −113 | 5.82×10¹⁸ |
| 600 | 10¹⁷ | −0.494 | −978 | −978 | −971 | −977 | −960 | 4.70×10¹⁴ |
| 600 | 3×10¹⁷ | −0.438 | −884 | −884 | −877 | −882 | −866 | 1.41×10¹⁵ |
| 600 | 10¹⁸ | −0.375 | −780 | −780 | −773 | −779 | −762 | 4.71×10¹⁵ |
| 600 | 3×10¹⁸ | −0.318 | −686 | −686 | −678 | −684 | −668 | 1.41×10¹⁶ |
| 600 | 10¹⁹ | −0.256 | −582 | −582 | −575 | −580 | −564 | 4.70×10¹⁶ |
| 600 | 3×10¹⁹ | −0.199 | −487 | −487 | −480 | −486 | −469 | 1.41×10¹⁷ |
| 600 | 10²⁰ | −0.136 | −383 | −383 | −377 | −382 | −366 | 4.66×10¹⁷ |
| 600 | 3×10²⁰ | −0.076 | −288 | −288 | −283 | −287 | −272 | 1.37×10¹⁸ |
| 600 | 10²¹ | −0.005 | −183 | −183 | −184 | −183 | −172 | 4.24×10¹⁸ |
| 900 | 10¹⁷ | −0.785 | −981 | −981 | −994 | −984 | −821 | 3.54×10¹⁴ |
| 900 | 3×10¹⁷ | −0.700 | −905 | −905 | −923 | −910 | −901 | 1.05×10¹⁵ |
| 900 | 10¹⁸ | −0.607 | −804 | −804 | −822 | −808 | −818 | 3.51×10¹⁵ |
| 900 | 3×10¹⁸ | −0.521 | −709 | −709 | −728 | −713 | −725 | 1.05×10¹⁶ |
| 900 | 10¹⁹ | −0.428 | −605 | −605 | −624 | −610 | −621 | 3.50×10¹⁶ |
| 900 | 3×10¹⁹ | −0.342 | −511 | −511 | −529 | −515 | −527 | 1.05×10¹⁷ |
| 900 | 10²⁰ | −0.248 | −407 | −407 | −426 | −411 | −423 | 3.47×10¹⁷ |
| 900 | 3×10²⁰ | −0.161 | −312 | −312 | −332 | −316 | −330 | 1.02×10¹⁸ |
| 900 | 10²¹ | −0.059 | −206 | −206 | −232 | −212 | −231 | 3.20×10¹⁸ |

With four different tenths of the k-points left out of the fit, the mean S at 300 K and 10¹⁹ electrons per cm³ is −526.9, −526.7, −526.4 and −526.9.

### Limits

The error bar on a Seebeck coefficient from the bands alone is its largest change when a tenth of the k-points is left out of the fit. That covers the sampling alone, and not the functional or the model. Spin–orbit coupling is left out of S53, though heavy elements make up much of a band edge in the run that relaxed the cell, so that side's mass is uncertain. U − J is 2.2 eV on Ni d, as fixed by matching HSE06's moment in this compound. The moments were started opposed, as in the lowest of the calculated orders that fit this cell, and the cell ended with 0.0 μB. That state is kept at every temperature. Any open shell's filling is the one in which the run settled, and wasn't compared with others. No power factor is given. Moments that heat has disordered would scatter the carriers and change their bands, which this calculation leaves out. The electrons are so heavy that they may hop, and the Seebeck coefficient of a band then doesn't apply. The bands are taken as rigid, and as they are at 0 K. Whether the crystal can be doped so far, or survives these temperatures, isn't decided here.
